# Photoelasticity: Nb5Ag3Cl28, polymorph S2

The nominal charges in Nb5Ag3Cl28 are Nb +5, Ag +1 and Cl -1.

The modes are from r²SCAN+rVV10, and the response to a field from r²SCAN, in our DFT code.

A strain changes the refractive indices. The photoelastic tensor p is the slope of the inverse of ε∞ against the strain.

The relaxed cell was strained in each of the six ways, in both senses, with the atoms held at their fractional places. The stress in GPa, positive in tension, and the forces in eV/Å are from r²SCAN+rVV10 on a mesh of 6×3×3 k-points. ε∞ is from r²SCAN on a mesh of 4×3×2. That was only the starting mesh: at a gap of 1.64 eV our DFT code was left to choose the final one, which needn't settle ε∞ itself, and a finer start needn't end on a finer mesh. Shears are engineering strains, and tensors are listed as xx, yy, zz, yz, xz and xy. Our DFT code returned:

```
strain xx +1%
stress 1.0733 0.4300 0.4367 0.0456 0.1220 0.0861
ε∞ 4.070802 4.244805 4.118600 0.026310 0.005863 0.030754
Cl1 0.01218 -0.03019 0.02690
Cl2 0.07553 -0.08650 -0.01370
Cl3 0.06248 0.02485 -0.06956
Cl4 -0.07050 0.06027 0.00067
Cl5 0.21542 0.07985 0.08266
Cl6 -0.12465 -0.03889 -0.02951
Cl7 -0.08166 -0.02355 0.08652
Cl8 0.21095 0.08929 0.07722
Cl9 0.02221 -0.02787 0.04113
Cl10 0.08474 -0.05528 -0.00565
Cl11 0.11670 0.03981 0.02350
Cl12 0.07282 -0.08534 -0.00098
Cl13 0.08019 0.02959 -0.07304
Cl14 -0.08101 0.09100 0.01275
Cl15 -0.07790 0.04918 0.01259
Cl16 0.00372 0.03128 -0.03134
Cl17 0.07572 -0.07081 -0.00453
Cl18 -0.06414 -0.02428 0.07207
Cl19 -0.23349 -0.06755 -0.08345
Cl20 -0.08554 0.05157 0.01762
Cl21 -0.18919 -0.07017 -0.06517
Cl22 0.22029 0.03962 0.10559
Cl23 -0.21006 -0.03245 -0.10779
Cl24 0.08508 -0.01960 -0.02716
Cl25 0.11417 0.05653 0.04419
Cl26 -0.20185 -0.07982 -0.08312
Cl27 0.05838 0.02617 -0.06270
Cl28 -0.08804 0.01306 0.03644
Nb1 0.06126 0.04143 0.01139
Nb2 0.00364 0.00738 -0.01448
Nb3 -0.03137 -0.02883 -0.00761
Nb4 -0.06696 -0.04213 -0.03633
Nb5 0.08105 0.05177 0.03936
Ag1 -0.03997 -0.00095 0.01853
Ag2 -0.02984 -0.00516 0.01702
Ag3 0.01964 0.00671 -0.01003

strain xx -1%
stress -1.1421 -0.4629 -0.4656 -0.0585 -0.1388 -0.1003
ε∞ 4.105373 4.287856 4.158592 0.025505 0.007266 0.035730
Cl1 -0.02005 0.03410 -0.02127
Cl2 -0.07796 0.08843 0.01562
Cl3 -0.06098 -0.02246 0.06740
Cl4 0.07486 -0.06431 -0.00037
Cl5 -0.22587 -0.08570 -0.09092
Cl6 0.13571 0.04035 0.03714
Cl7 0.08061 0.02478 -0.08660
Cl8 -0.21925 -0.09894 -0.08273
Cl9 -0.03166 0.02895 -0.04056
Cl10 -0.08717 0.05586 0.00640
Cl11 -0.12687 -0.04317 -0.02691
Cl12 -0.07270 0.08374 0.00037
Cl13 -0.07913 -0.03091 0.07408
Cl14 0.08199 -0.09161 -0.01408
Cl15 0.08255 -0.04864 -0.01237
Cl16 -0.00156 -0.03423 0.02929
Cl17 -0.07761 0.07227 0.00306
Cl18 0.06373 0.02491 -0.07079
Cl19 0.24836 0.07459 0.09151
Cl20 0.08732 -0.05158 -0.01817
Cl21 0.20311 0.07805 0.07435
Cl22 -0.23292 -0.04416 -0.11852
Cl23 0.22411 0.03628 0.11954
Cl24 -0.08840 0.02494 0.02365
Cl25 -0.11885 -0.06298 -0.05185
Cl26 0.21148 0.08580 0.09179
Cl27 -0.06022 -0.02499 0.06331
Cl28 0.08863 -0.01869 -0.03518
Nb1 -0.06474 -0.04488 -0.00998
Nb2 -0.00497 -0.00168 0.00727
Nb3 0.02917 0.02411 0.00985
Nb4 0.07205 0.04574 0.03110
Nb5 -0.09461 -0.05350 -0.03813
Ag1 0.04602 -0.00259 -0.01980
Ag2 0.03926 0.00472 -0.01785
Ag3 -0.02344 -0.00262 0.01035

strain yy +1%
stress 0.4299 1.0628 0.3374 0.0320 -0.0092 -0.1395
ε∞ 4.069174 4.239893 4.114929 0.026771 0.005754 0.034741
Cl1 -0.00982 -0.04623 0.04455
Cl2 0.11660 -0.27796 -0.05811
Cl3 0.02694 0.04130 -0.05661
Cl4 -0.06358 0.19508 0.02229
Cl5 0.06998 0.05773 0.03719
Cl6 -0.03815 -0.05337 0.00438
Cl7 -0.01832 -0.02090 0.03179
Cl8 0.06918 0.05113 0.03725
Cl9 -0.00555 -0.04232 0.03776
Cl10 0.09826 -0.14082 -0.01119
Cl11 0.03589 0.05111 -0.00624
Cl12 0.09724 -0.25718 0.00683
Cl13 0.02271 0.02893 -0.03791
Cl14 -0.12217 0.27315 0.05010
Cl15 -0.09722 0.13938 0.01855
Cl16 0.00809 0.04845 -0.04385
Cl17 0.08059 -0.21919 -0.02914
Cl18 -0.02428 -0.03946 0.05568
Cl19 -0.06159 -0.05010 -0.03494
Cl20 -0.09990 0.14387 0.04296
Cl21 -0.06071 -0.03567 -0.02431
Cl22 0.04569 0.04308 0.02508
Cl23 -0.04604 -0.04503 -0.02895
Cl24 0.03731 -0.08475 -0.02633
Cl25 0.03732 0.07647 0.00658
Cl26 -0.07170 -0.06132 -0.03856
Cl27 0.02602 0.05020 -0.05822
Cl28 -0.04006 0.07001 0.04110
Nb1 0.00272 -0.01253 -0.00727
Nb2 -0.12420 0.14086 0.06531
Nb3 0.11402 -0.13184 -0.05784
Nb4 -0.01931 0.01424 0.02835
Nb5 -0.03147 0.06114 -0.03631
Ag1 0.03728 0.02462 -0.00528
Ag2 0.02667 0.02707 -0.00929
Ag3 -0.01845 -0.01918 0.01459

strain yy -1%
stress -0.4632 -1.1474 -0.3564 -0.0452 0.0125 0.1627
ε∞ 4.106059 4.292915 4.162404 0.025018 0.007001 0.031107
Cl1 0.00841 0.05040 -0.04143
Cl2 -0.12956 0.29827 0.06572
Cl3 -0.02395 -0.03855 0.05388
Cl4 0.07303 -0.21272 -0.02733
Cl5 -0.06939 -0.05724 -0.03889
Cl6 0.04222 0.05268 -0.00144
Cl7 0.01549 0.02098 -0.03015
Cl8 -0.06755 -0.05412 -0.03783
Cl9 0.00428 0.04244 -0.04019
Cl10 -0.10976 0.14711 0.01343
Cl11 -0.03915 -0.05199 0.00708
Cl12 -0.10697 0.27293 -0.00731
Cl13 -0.01998 -0.02943 0.03756
Cl14 0.13390 -0.29109 -0.05622
Cl15 0.11152 -0.14594 -0.02070
Cl16 -0.01060 -0.05115 0.04461
Cl17 -0.08919 0.23516 0.03283
Cl18 0.02229 0.03973 -0.05396
Cl19 0.06200 0.05122 0.03569
Cl20 0.11040 -0.14966 -0.04811
Cl21 0.06655 0.03798 0.02870
Cl22 -0.04622 -0.04548 -0.02910
Cl23 0.04884 0.04770 0.03197
Cl24 -0.04174 0.10253 0.02280
Cl25 -0.03589 -0.08020 -0.00934
Cl26 0.07232 0.06144 0.04135
Cl27 -0.02645 -0.04871 0.05891
Cl28 0.04153 -0.08775 -0.03936
Nb1 -0.00229 0.01237 0.01354
Nb2 0.13277 -0.14567 -0.07579
Nb3 -0.12874 0.13396 0.06084
Nb4 0.02049 -0.01855 -0.04129
Nb5 0.02997 -0.06278 0.04732
Ag1 -0.04387 -0.03084 0.00783
Ag2 -0.02703 -0.03044 0.01208
Ag3 0.02231 0.02539 -0.01769

strain zz +1%
stress 0.4351 0.3359 1.0546 -0.0757 -0.0890 0.0772
ε∞ 4.058959 4.245843 4.116364 0.020499 0.008426 0.033553
Cl1 -0.02155 -0.04167 0.13101
Cl2 0.01110 -0.03502 -0.00201
Cl3 0.08916 0.07683 -0.24041
Cl4 -0.02642 0.05990 0.00787
Cl5 0.07227 0.02977 0.06603
Cl6 -0.05204 -0.03525 -0.02323
Cl7 -0.11516 -0.03565 0.27865
Cl8 0.06803 0.03317 0.07386
Cl9 -0.02033 -0.04121 0.16199
Cl10 0.02492 -0.02387 -0.01322
Cl11 0.04436 0.04119 0.01560
Cl12 0.02261 -0.03750 -0.01577
Cl13 0.10340 0.03783 -0.25175
Cl14 -0.01198 0.03488 0.00103
Cl15 -0.02239 0.02225 0.01115
Cl16 0.01791 0.05226 -0.14338
Cl17 0.02667 -0.05654 -0.01343
Cl18 -0.09190 -0.06637 0.24257
Cl19 -0.07005 -0.02433 -0.05991
Cl20 -0.02194 0.02910 0.01117
Cl21 -0.06913 -0.02953 -0.06488
Cl22 0.09102 0.02177 0.08990
Cl23 -0.08960 -0.01879 -0.08665
Cl24 0.03627 -0.00826 -0.11279
Cl25 0.04377 0.04860 0.03993
Cl26 -0.06966 -0.03455 -0.06804
Cl27 0.08024 0.07631 -0.25000
Cl28 -0.04285 -0.00777 0.13009
Nb1 -0.03939 -0.03714 0.08724
Nb2 0.12440 -0.00678 -0.15822
Nb3 -0.10770 0.03037 0.12523
Nb4 0.04610 0.05384 -0.08765
Nb5 -0.04307 -0.08320 0.09481
Ag1 0.00385 -0.02585 0.01155
Ag2 0.00789 -0.03167 0.00750
Ag3 0.00119 0.03290 0.00415

strain zz -1%
stress -0.4673 -0.3579 -1.1373 0.0857 0.1078 -0.0878
ε∞ 4.116647 4.286152 4.161220 0.031314 0.004210 0.032585
Cl1 0.02412 0.04746 -0.14228
Cl2 -0.01200 0.03468 0.00299
Cl3 -0.09496 -0.08105 0.25394
Cl4 0.02992 -0.06263 -0.00662
Cl5 -0.07239 -0.02890 -0.06767
Cl6 0.05722 0.03470 0.02581
Cl7 0.12356 0.03952 -0.29630
Cl8 -0.06672 -0.03541 -0.07457
Cl9 0.02341 0.04555 -0.17847
Cl10 -0.02615 0.02212 0.01445
Cl11 -0.04837 -0.04298 -0.01429
Cl12 -0.02171 0.03367 0.01601
Cl13 -0.11070 -0.04132 0.26989
Cl14 0.01133 -0.03298 -0.00155
Cl15 0.02604 -0.01939 -0.01072
Cl16 -0.02407 -0.05873 0.15802
Cl17 -0.02758 0.05646 0.01157
Cl18 0.09919 0.07291 -0.25727
Cl19 0.07136 0.02486 0.06038
Cl20 0.02212 -0.02684 -0.01151
Cl21 0.07618 0.03136 0.06937
Cl22 -0.09424 -0.02299 -0.09599
Cl23 0.09508 0.01974 0.09112
Cl24 -0.04002 0.00929 0.11868
Cl25 -0.04302 -0.05296 -0.04310
Cl26 0.07029 0.03461 0.07049
Cl27 -0.08867 -0.08188 0.26739
Cl28 0.04443 0.00698 -0.13945
Nb1 0.04409 0.03925 -0.08655
Nb2 -0.13507 0.00884 0.16267
Nb3 0.10989 -0.03494 -0.13397
Nb4 -0.05129 -0.05686 0.08288
Nb5 0.04299 0.08989 -0.09210
Ag1 -0.00828 0.02498 -0.01020
Ag2 -0.00704 0.03396 -0.00515
Ag3 0.00105 -0.03099 -0.00788

strain yz +2%
stress 0.0924 0.0576 -0.1731 0.5810 0.1793 -0.0145
ε∞ 4.101754 4.271071 4.137444 0.029705 0.003383 0.031880
Cl1 -0.00520 0.06353 -0.05474
Cl2 0.04191 -0.09316 -0.06289
Cl3 -0.06239 -0.10908 0.14211
Cl4 -0.02452 0.03725 0.06772
Cl5 0.07041 0.07212 0.05331
Cl6 -0.02876 -0.02229 -0.06001
Cl7 0.05371 0.04571 -0.09775
Cl8 0.06284 0.08459 0.04875
Cl9 0.00996 0.07775 -0.08877
Cl10 0.01175 -0.03846 -0.05099
Cl11 0.03576 0.00695 0.07028
Cl12 0.01398 -0.01596 -0.06209
Cl13 -0.04497 -0.04170 0.08472
Cl14 -0.03960 0.07821 0.06129
Cl15 0.00249 0.04406 0.04537
Cl16 -0.00895 -0.07704 0.07447
Cl17 0.03353 -0.05764 -0.06758
Cl18 0.06223 0.10496 -0.13839
Cl19 -0.05530 -0.06425 -0.04706
Cl20 -0.02502 0.06405 0.06404
Cl21 -0.06230 -0.07957 -0.05509
Cl22 0.04809 0.04245 0.05795
Cl23 -0.04143 -0.04005 -0.05868
Cl24 -0.01545 -0.05708 -0.02162
Cl25 0.05872 0.01145 0.07954
Cl26 -0.07427 -0.08113 -0.06198
Cl27 -0.06908 -0.11328 0.15465
Cl28 0.02318 0.08138 -0.01166
Nb1 0.11357 0.04351 -0.07104
Nb2 -0.11616 0.08816 0.07541
Nb3 0.08345 -0.09811 -0.01450
Nb4 -0.13153 -0.00373 0.07781
Nb5 0.11501 0.03370 -0.10629
Ag1 -0.02979 -0.00427 -0.02493
Ag2 -0.02371 0.00787 -0.04185
Ag3 0.01786 0.00909 0.04049

strain yz -2%
stress -0.1154 -0.0960 0.1491 -0.5769 -0.1750 0.0110
ε∞ 4.074931 4.263535 4.139590 0.021227 0.009281 0.034773
Cl1 0.00571 -0.05743 0.05418
Cl2 -0.04431 0.09720 0.06419
Cl3 0.05935 0.10817 -0.13642
Cl4 0.02807 -0.04612 -0.06886
Cl5 -0.07175 -0.07280 -0.05482
Cl6 0.03264 0.02468 0.06085
Cl7 -0.05439 -0.04599 0.09812
Cl8 -0.06343 -0.08845 -0.04906
Cl9 -0.00827 -0.07400 0.08043
Cl10 -0.01308 0.03853 0.05088
Cl11 -0.03793 -0.01140 -0.06577
Cl12 -0.01262 0.01433 0.06080
Cl13 0.04571 0.04061 -0.08410
Cl14 0.04000 -0.08022 -0.06182
Cl15 0.00193 -0.04264 -0.04513
Cl16 0.00414 0.07078 -0.06870
Cl17 -0.03477 0.06254 0.06690
Cl18 -0.05837 -0.10210 0.13271
Cl19 0.05720 0.06616 0.04733
Cl20 0.02657 -0.06536 -0.06470
Cl21 0.07156 0.08317 0.06009
Cl22 -0.04982 -0.04437 -0.06070
Cl23 0.04501 0.04193 0.05991
Cl24 0.01209 0.06045 0.02155
Cl25 -0.05608 -0.01951 -0.07992
Cl26 0.07736 0.08275 0.06480
Cl27 0.06288 0.11074 -0.14436
Cl28 -0.02155 -0.08486 0.00871
Nb1 -0.11300 -0.04211 0.07175
Nb2 0.11972 -0.07950 -0.08373
Nb3 -0.09427 0.08822 0.01798
Nb4 0.13201 0.00205 -0.08399
Nb5 -0.11920 -0.02681 0.10699
Ag1 0.02212 0.00452 0.02346
Ag2 0.02230 -0.00524 0.03981
Ag3 -0.01353 -0.00792 -0.03935

strain xz +2%
stress 0.2328 -0.0364 -0.2260 0.1729 0.7925 0.0855
ε∞ 4.089632 4.277497 4.145203 0.023212 0.010925 0.039907
Cl1 0.04631 0.01391 -0.07872
Cl2 -0.02162 0.04368 0.02073
Cl3 -0.13619 -0.05808 0.16986
Cl4 0.00302 -0.00417 -0.02792
Cl5 0.18051 0.07295 0.13436
Cl6 -0.06394 -0.02184 -0.05775
Cl7 0.17822 0.04089 -0.23903
Cl8 0.16827 0.07204 0.12298
Cl9 0.05639 0.02240 -0.08554
Cl10 -0.02064 0.00116 0.03734
Cl11 0.05418 0.02961 0.04844
Cl12 -0.01518 0.00571 0.03387
Cl13 -0.16064 -0.04175 0.19848
Cl14 0.02315 -0.04073 -0.02241
Cl15 0.03391 0.01705 -0.03705
Cl16 -0.05480 -0.03035 0.08059
Cl17 -0.00844 0.01446 0.02957
Cl18 0.14204 0.05279 -0.17650
Cl19 -0.18338 -0.05132 -0.12408
Cl20 0.02905 -0.01172 -0.03951
Cl21 -0.13044 -0.04993 -0.10949
Cl22 0.20218 0.03481 0.18131
Cl23 -0.19561 -0.02639 -0.18714
Cl24 -0.06265 -0.01581 0.06860
Cl25 0.08547 0.07168 0.08195
Cl26 -0.16761 -0.07002 -0.12602
Cl27 -0.12829 -0.06167 0.16294
Cl28 0.08286 0.01702 -0.09537
Nb1 0.08931 0.09127 -0.05481
Nb2 -0.07925 -0.09401 0.25852
Nb3 -0.02296 0.05350 -0.20479
Nb4 -0.17194 -0.10762 0.03898
Nb5 0.18353 0.09453 -0.04499
Ag1 0.05859 -0.05165 0.03119
Ag2 0.04842 -0.03658 0.02246
Ag3 -0.04181 0.02417 -0.01105

strain xz -2%
stress -0.2891 0.0066 0.1671 -0.1815 -0.7997 -0.1075
ε∞ 4.087310 4.256164 4.132410 0.028776 0.002053 0.026511
Cl1 -0.04520 -0.01037 0.07508
Cl2 0.01922 -0.04388 -0.01849
Cl3 0.13186 0.05554 -0.15769
Cl4 0.00177 0.00093 0.02602
Cl5 -0.19298 -0.08016 -0.14041
Cl6 0.07527 0.02648 0.06378
Cl7 -0.16889 -0.03645 0.21839
Cl8 -0.17802 -0.08300 -0.12643
Cl9 -0.05432 -0.02165 0.07546
Cl10 0.01769 -0.00322 -0.03419
Cl11 -0.06316 -0.03722 -0.04983
Cl12 0.01502 -0.00949 -0.03211
Cl13 0.15285 0.03848 -0.17954
Cl14 -0.02238 0.04294 0.02098
Cl15 -0.02864 -0.01362 0.03526
Cl16 0.05028 0.02727 -0.07363
Cl17 0.00579 -0.01371 -0.02852
Cl18 -0.13593 -0.04763 0.16264
Cl19 0.19759 0.05857 0.12844
Cl20 -0.02652 0.01387 0.03720
Cl21 0.14801 0.06012 0.11985
Cl22 -0.22436 -0.04303 -0.19695
Cl23 0.21958 0.03404 0.20313
Cl24 0.05585 0.01887 -0.06514
Cl25 -0.09129 -0.08359 -0.08808
Cl26 0.17936 0.07762 0.13209
Cl27 0.12164 0.05861 -0.14885
Cl28 -0.07854 -0.01975 0.08892
Nb1 -0.08992 -0.08961 0.05292
Nb2 0.06133 0.09882 -0.25611
Nb3 0.03258 -0.06074 0.19678
Nb4 0.17342 0.10517 -0.03972
Nb5 -0.19220 -0.08795 0.04381
Ag1 -0.06305 0.05106 -0.03241
Ag2 -0.04664 0.03877 -0.02357
Ag3 0.04294 -0.02208 0.01094

strain xy +2%
stress 0.1572 -0.3354 0.1527 -0.0210 0.0920 0.7920
ε∞ 4.087087 4.266456 4.137327 0.026506 0.004420 0.049580
Cl1 -0.03712 -0.02279 0.02170
Cl2 -0.17384 0.23861 0.05432
Cl3 0.04256 0.04579 -0.05246
Cl4 0.11963 -0.14121 -0.03403
Cl5 0.14700 0.12342 0.06142
Cl6 -0.06043 -0.05917 -0.02472
Cl7 -0.05477 -0.02393 0.05274
Cl8 0.14661 0.14220 0.05729
Cl9 -0.03682 -0.01710 0.01165
Cl10 -0.12610 0.18149 0.00514
Cl11 0.05892 0.05901 0.03331
Cl12 -0.16170 0.19587 -0.00153
Cl13 0.06151 0.02158 -0.06159
Cl14 0.18382 -0.24450 -0.05126
Cl15 0.11079 -0.15714 0.00734
Cl16 0.03205 0.02853 -0.02404
Cl17 -0.13965 0.18475 0.04132
Cl18 -0.04539 -0.03292 0.04822
Cl19 -0.14560 -0.10487 -0.04959
Cl20 0.11863 -0.18655 -0.03796
Cl21 -0.10458 -0.11474 -0.03718
Cl22 0.10931 0.08012 0.04952
Cl23 -0.09528 -0.07644 -0.04501
Cl24 -0.05010 0.09381 -0.00838
Cl25 0.09733 0.05530 0.06591
Cl26 -0.15039 -0.12972 -0.06726
Cl27 0.04702 0.04042 -0.05757
Cl28 0.04209 -0.09073 0.01686
Nb1 0.07568 0.03574 0.11994
Nb2 0.09368 -0.25923 -0.13167
Nb3 -0.16942 0.23005 0.10312
Nb4 -0.07974 -0.11383 -0.12912
Nb5 0.13977 -0.03866 0.11751
Ag1 0.00450 0.04719 -0.04256
Ag2 0.00749 0.03941 -0.02517
Ag3 -0.00744 -0.02977 0.01377

strain xy -2%
stress -0.2155 0.2688 -0.1768 0.0051 -0.1005 -0.7799
ε∞ 4.089971 4.265714 4.140901 0.025039 0.008092 0.015827
Cl1 0.03774 0.02495 -0.01950
Cl2 0.16186 -0.21730 -0.04684
Cl3 -0.04195 -0.04261 0.05097
Cl4 -0.11101 0.12632 0.02942
Cl5 -0.15820 -0.12686 -0.06914
Cl6 0.06893 0.06139 0.02863
Cl7 0.05382 0.02335 -0.05156
Cl8 -0.15834 -0.14855 -0.06385
Cl9 0.03788 0.01739 -0.01370
Cl10 0.11009 -0.17106 -0.00231
Cl11 -0.06682 -0.06424 -0.03372
Cl12 0.15279 -0.17822 0.00202
Cl13 -0.06083 -0.02059 0.06274
Cl14 -0.17169 0.22336 0.04472
Cl15 -0.09426 0.14798 -0.01052
Cl16 -0.03703 -0.03022 0.02530
Cl17 0.13173 -0.16878 -0.03732
Cl18 0.04618 0.03284 -0.04772
Cl19 0.15576 0.10703 0.05466
Cl20 -0.10548 0.17787 0.03079
Cl21 0.12120 0.12005 0.04690
Cl22 -0.11564 -0.08010 -0.05562
Cl23 0.10305 0.07611 0.04974
Cl24 0.04166 -0.08190 0.00484
Cl25 -0.10155 -0.06550 -0.06925
Cl26 0.16393 0.13542 0.07582
Cl27 -0.05081 -0.03958 0.05975
Cl28 -0.03640 0.07839 -0.01551
Nb1 -0.07902 -0.03858 -0.11688
Nb2 -0.07835 0.25458 0.12522
Nb3 0.15002 -0.22385 -0.10250
Nb4 0.08310 0.11539 0.12158
Nb5 -0.14487 0.03417 -0.11017
Ag1 -0.01124 -0.05286 0.04210
Ag2 -0.00840 -0.04363 0.02605
Ag3 0.01213 0.03782 -0.01513
```

For the strain xx, ε∞ xx has the slope (4.070802 − 4.105373)/0.02 = -1.7286. The slope of the inverse is −ε∞⁻¹ (slope) ε∞⁻¹. Here and for the indices, ε∞ is the unstrained one of the permittivity's run, from a mesh of 4×3×2, whose xx, yy, zz, yz, xz and xy are 4.0849, 4.2603, 4.1366, 0.0264, 0.0062, 0.0328. With the light's pairs xx, yy, zz, yz, xz and xy as rows and the strains as columns, and averaged over the symmetry, p with the atoms held is:

```
 0.103   0.111   0.173  -0.040  -0.003   0.005
 0.118   0.146   0.111  -0.010  -0.029   0.000
 0.117   0.139   0.131   0.003  -0.019   0.005
-0.004  -0.007   0.029  -0.012   0.008  -0.002
 0.004   0.003  -0.013   0.009  -0.013   0.006
 0.013  -0.012  -0.005   0.005  -0.019  -0.049
```

The strain's forces shift the atoms by the inverse of the force constants times those forces, and the Raman tensors turn the shifts into a further change of ε∞, 4π/V times their product. That adds:

```
 0.266   0.140   0.121   0.014   0.014  -0.019
 0.167   0.178   0.174  -0.029   0.021   0.000
 0.235   0.203   0.257  -0.017   0.015  -0.007
 0.018  -0.002  -0.004   0.033   0.002  -0.013
-0.010   0.001  -0.002   0.000   0.031  -0.017
 0.001   0.008  -0.005   0.000  -0.005   0.051
```

So the whole tensor is:

```
 0.370   0.251   0.294  -0.026   0.011  -0.013
 0.285   0.324   0.285  -0.040  -0.008   0.000
 0.352   0.342   0.387  -0.014  -0.004  -0.001
 0.014  -0.009   0.026   0.021   0.010  -0.015
-0.007   0.005  -0.015   0.008   0.018  -0.011
 0.013  -0.004  -0.010   0.004  -0.024   0.003
```

The strain zz was repeated from a mesh of 6×4×3, which returned these values of ε∞ for its two senses:

```
4.058096 4.244478 4.114876 0.020320 0.008698 0.033957
4.115776 4.284835 4.159441 0.031366 0.004404 0.033057
```

Its largest entry is p₃₃ = 0.387. The tests of the frequencies move the ions' part by up to 0.0008, and the Raman tensors' error by up to 0.0012. That repeat moves its column by up to 0.0009. In quadrature, and rounded up, that is ±0.002. The cutoff and the size of the strains weren't tested.

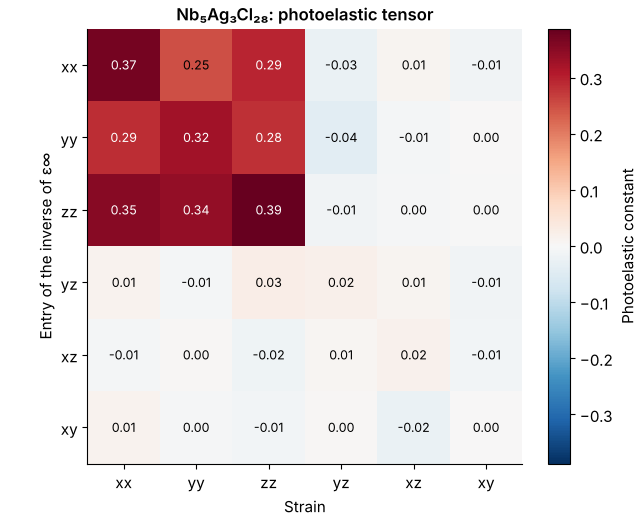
The photoelastic constants of polymorph S2 of Nb5Ag3Cl28, with the atoms free: the change of each entry of the inverse of ε∞ for each strain.

The same stresses and forces give the elastic constants in GPa, with the atoms free:

```
24.1   9.5   8.8  -0.8  -0.8   0.5
 9.5  23.6  11.6  -1.5  -0.6   0.6
 8.8  11.6  27.2   3.1  -0.8  -0.4
-0.8  -1.5   3.1   8.5  -0.2  -0.8
-0.8  -0.6  -0.8  -0.2   5.1  -1.2
 0.5   0.6  -0.4  -0.8  -1.2   5.4
```

Their inverse gives the strains for a pressure of 1 GPa as -2.5948, -2.2758, -1.9078, 0.0690, -0.9200, 0.1531%. Through p, ε∞ then changes by 0.35108, 0.36601 and 0.41548 along x, y and z, and over 2n that is 0.08685, 0.08866 and 0.10214 in the index for each GPa.

Sound bends light in proportion to n⁶p²/ρv³. The density ρ is 3227 kg/m³, and the speed v of a compression along each axis, taken as √(C/ρ) with that axis's own constant, is 2731, 2706 and 2901 m/s. With the light's polarisation as rows and the sound's direction as columns, the figures in 10⁻¹⁵ s³/kg are:

```
141.66   67.08   74.61
 95.65  127.22   79.44
133.18  129.35  134.83
```

That leaves out the coupling to shear waves along an axis of low symmetry.

The error bars are numerical, and rounded up. They leave out the functional's own error, which is usually the larger, and all effects of temperature.

These are this log's own runs. The modes and the unstrained crystal's tensors are from those of the earlier logs, whose wall times name their builds.

```
Our DFT code, r²SCAN+rVV10, the stress and forces of a strained cell: 36 atoms (P1 at rest), 6×3×3 k-points, 500 eV, 26 s (median of 12 runs) on one NVIDIA H100 GPU
Our DFT code, r²SCAN, ε∞ of a strained cell: 36 atoms (P1 at rest), 4×3×2 k-points, 500 eV, 4.2 min (median of 12 runs) on one NVIDIA H100 GPU; the unmoved cell's ε∞ took 6 s, but in a newer build
Our DFT code, r²SCAN, ε∞ of a strained cell, from a finer mesh: 36 atoms (P1 at rest), 6×4×3 k-points, 500 eV, 6.4 min (median of 2 runs) on one NVIDIA H100 GPU
```
